# Thermoelectric transport: SrEuCdSe3O9, polymorph F1

The bands are VASP's, in r²SCAN, with a Hubbard U where the polymorph has one.

The nominal charges in SrEuCdSe3O9 are Sr +2, Eu +2, Cd +2, Se +4 and O -2.

## Thermoelectric transport in SrEuCdSe3O9 (F1)

The values are those of one ordering, F1-1, which stands for 74% of the polymorph at 300 K. The other orderings are left out, and so is the scattering by disorder. The bands, and any rates of scattering, are those of the calculation of the carriers.

### From the bands alone

The Seebeck coefficient S is the mean entropy that a carrier takes with it, over its charge. It depends on how the time between collisions changes with energy, and not on its size, so with few carriers, all of one kind, the bands nearly settle it. Rigid bands are filled to each doping. Two simple models show how much it hangs on the scattering: one time for all carriers, and a rate in proportion to the density of states, as sound waves give. σ/τ is the conductivity for each second of that one time. A mean S is tr(σS)/tr σ, in which each direction counts by its conductivity, so off-diagonal terms can put it outside the three entries shown. The second model's rate can turn the sign of S, which is that model's doing and no prediction. Where heat excites about as many carriers as the doping gives, electrons and holes cancel in S, which then hangs on the gap and on the ratio of their times.

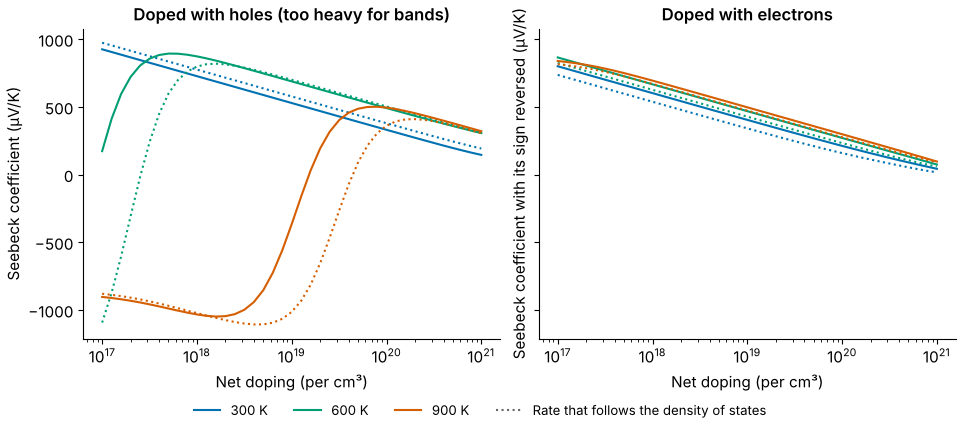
The Seebeck coefficient of SrEuCdSe3O9 (F1) from its bands alone, for grains side by side. Solid lines give every carrier the same time between collisions, and dotted ones a rate of scattering in proportion to the density of states. Where the carriers are too heavy for bands, the values are only formal.

With holes, which are too heavy for band transport, so that these are formal values, BoltzTraP2's sums give the following, with S in μV/K:

| T (K) | Net doping per cm³ | Fermi level into the band (eV) | S xx | S yy | S zz | Mean S | Mean S in the second model | σ/τ (S/(m s)) |
| --- | --- | --- | --- | --- | --- | --- | --- | --- |
| 300 | 10¹⁷ | −0.258 | +975 | +887 | +928 | +925 | +974 | 1.15×10¹¹ |
| 300 | 3×10¹⁷ | −0.229 | +880 | +792 | +834 | +831 | +879 | 3.46×10¹¹ |
| 300 | 10¹⁸ | −0.198 | +777 | +689 | +730 | +727 | +775 | 1.15×10¹² |
| 300 | 3×10¹⁸ | −0.170 | +682 | +594 | +635 | +632 | +681 | 3.46×10¹² |
| 300 | 10¹⁹ | −0.139 | +579 | +490 | +531 | +528 | +577 | 1.15×10¹³ |
| 300 | 3×10¹⁹ | −0.110 | +484 | +395 | +437 | +434 | +483 | 3.43×10¹³ |
| 300 | 10²⁰ | −0.078 | +382 | +291 | +332 | +331 | +379 | 1.11×10¹⁴ |
| 300 | 3×10²⁰ | −0.048 | +293 | +195 | +236 | +238 | +287 | 3.12×10¹⁴ |
| 300 | 10²¹ | −0.011 | +210 | +90 | +129 | +145 | +192 | 8.30×10¹⁴ |
| 600 | 10¹⁷ | −0.543 | +419 | −145 | +17 | +173 | −1093 | 1.36×10¹¹ |
| 600 | 3×10¹⁷ | −0.486 | +917 | +685 | +779 | +847 | +184 | 2.90×10¹¹ |
| 600 | 10¹⁸ | −0.424 | +923 | +777 | +841 | +873 | +798 | 9.23×10¹¹ |
| 600 | 3×10¹⁸ | −0.367 | +839 | +701 | +763 | +791 | +793 | 2.76×10¹² |
| 600 | 10¹⁹ | −0.305 | +737 | +600 | +661 | +688 | +700 | 9.18×10¹² |
| 600 | 3×10¹⁹ | −0.248 | +642 | +505 | +567 | +594 | +606 | 2.75×10¹³ |
| 600 | 10²⁰ | −0.185 | +539 | +403 | +464 | +491 | +503 | 9.15×10¹³ |
| 600 | 3×10²⁰ | −0.127 | +445 | +311 | +372 | +400 | +410 | 2.73×10¹⁴ |
| 600 | 10²¹ | −0.058 | +344 | +219 | +280 | +306 | +309 | 8.97×10¹⁴ |
| 900 | 10¹⁷ | −0.795 | −920 | −889 | −903 | −904 | −880 | 6.51×10¹⁴ |
| 900 | 3×10¹⁷ | −0.747 | −970 | −941 | −954 | −955 | −933 | 3.53×10¹⁴ |
| 900 | 10¹⁸ | −0.664 | −1029 | −1024 | −1033 | −1033 | −1023 | 1.22×10¹⁴ |
| 900 | 3×10¹⁸ | −0.580 | −885 | −1044 | −1017 | −1009 | −1098 | 4.38×10¹³ |
| 900 | 10¹⁹ | −0.487 | −72 | −649 | −473 | −366 | −1014 | 2.23×10¹³ |
| 900 | 3×10¹⁹ | −0.401 | +461 | +162 | +311 | +386 | −312 | 3.40×10¹³ |
| 900 | 10²⁰ | −0.307 | +513 | +422 | +486 | +495 | +361 | 1.01×10¹⁴ |
| 900 | 3×10²⁰ | −0.221 | +434 | +371 | +422 | +422 | +396 | 3.00×10¹⁴ |
| 900 | 10²¹ | −0.122 | +329 | +277 | +325 | +320 | +306 | 1.01×10¹⁵ |

With four different tenths of the k-points left out of the fit, the mean S at 300 K and 10¹⁹ holes per cm³ is +528.4, +528.9, +527.9 and +528.4.

With electrons, BoltzTraP2's sums give the following, with S in μV/K:

| T (K) | Net doping per cm³ | Fermi level into the band (eV) | S xx | S yy | S zz | Mean S | Mean S in the second model | σ/τ (S/(m s)) |
| --- | --- | --- | --- | --- | --- | --- | --- | --- |
| 300 | 10¹⁷ | −0.176 | −793 | −793 | −808 | −800 | −736 | 1.29×10¹⁵ |
| 300 | 3×10¹⁷ | −0.147 | −699 | −698 | −714 | −705 | −641 | 3.86×10¹⁵ |
| 300 | 10¹⁸ | −0.116 | −595 | −594 | −610 | −602 | −538 | 1.29×10¹⁶ |
| 300 | 3×10¹⁸ | −0.088 | −500 | −500 | −515 | −507 | −444 | 3.86×10¹⁶ |
| 300 | 10¹⁹ | −0.056 | −397 | −396 | −412 | −404 | −341 | 1.28×10¹⁷ |
| 300 | 3×10¹⁹ | −0.026 | −304 | −303 | −319 | −311 | −251 | 3.82×10¹⁷ |
| 300 | 10²⁰ | +0.011 | −204 | −201 | −221 | −212 | −159 | 1.24×10¹⁸ |
| 300 | 3×10²⁰ | +0.054 | −118 | −111 | −136 | −127 | −85 | 3.47×10¹⁸ |
| 300 | 10²¹ | +0.129 | −45 | −17 | −44 | −43 | −17 | 8.44×10¹⁸ |
| 600 | 10¹⁷ | −0.413 | −869 | −849 | −868 | −865 | −824 | 9.65×10¹⁴ |
| 600 | 3×10¹⁷ | −0.356 | −774 | −754 | −774 | −770 | −730 | 2.89×10¹⁵ |
| 600 | 10¹⁸ | −0.294 | −670 | −650 | −670 | −667 | −626 | 9.64×10¹⁵ |
| 600 | 3×10¹⁸ | −0.237 | −576 | −556 | −575 | −572 | −531 | 2.89×10¹⁶ |
| 600 | 10¹⁹ | −0.174 | −472 | −452 | −471 | −468 | −428 | 9.61×10¹⁶ |
| 600 | 3×10¹⁹ | −0.116 | −378 | −357 | −377 | −374 | −334 | 2.86×10¹⁷ |
| 600 | 10²⁰ | −0.050 | −276 | −253 | −273 | −271 | −233 | 9.31×10¹⁷ |
| 600 | 3×10²⁰ | +0.017 | −186 | −159 | −178 | −177 | −145 | 2.60×10¹⁸ |
| 600 | 10²¹ | +0.114 | −102 | −56 | −69 | −74 | −59 | 6.61×10¹⁸ |
| 900 | 10¹⁷ | −0.619 | −856 | −824 | −838 | −839 | −815 | 1.39×10¹⁵ |
| 900 | 3×10¹⁷ | −0.572 | −803 | −771 | −785 | −786 | −762 | 2.56×10¹⁵ |
| 900 | 10¹⁸ | −0.489 | −711 | −679 | −693 | −694 | −670 | 7.48×10¹⁵ |
| 900 | 3×10¹⁸ | −0.405 | −617 | −585 | −600 | −600 | −577 | 2.21×10¹⁶ |
| 900 | 10¹⁹ | −0.311 | −514 | −482 | −496 | −497 | −473 | 7.34×10¹⁶ |
| 900 | 3×10¹⁹ | −0.225 | −420 | −387 | −401 | −402 | −379 | 2.19×10¹⁷ |
| 900 | 10²⁰ | −0.128 | −317 | −283 | −297 | −298 | −276 | 7.14×10¹⁷ |
| 900 | 3×10²⁰ | −0.034 | −224 | −187 | −201 | −203 | −184 | 2.01×10¹⁸ |
| 900 | 10²¹ | +0.092 | −128 | −81 | −90 | −96 | −91 | 5.34×10¹⁸ |

With four different tenths of the k-points left out of the fit, the mean S at 300 K and 10¹⁹ electrons per cm³ is −404.7, −402.8, −402.9 and −404.4.

### Limits

The error bar on a Seebeck coefficient from the bands alone is its largest change when a tenth of the k-points is left out of the fit. That covers the sampling alone, and not the functional or the model. Along [1 1 2] the electrons' mass is over 3, so their motion that way would be by hopping, and band transport's values along it aren't to be believed. Spin–orbit coupling is left out of F1-1, though heavy elements make up much of a band edge in the run that relaxed the cell, so that side's mass is uncertain. U − J is 5.8 eV on Eu f, as fixed by matching HSE06's gap in this compound. The moments were started parallel, as in the lowest of the calculated orders that fit this cell, and the cell ended with 28.0 μB. That state is kept at every temperature. That parts the two spins' edges by over 1.2 eV for holes and 22 meV for electrons. Once heat disorders the moments both spins would count alike, which can double a band's effective density of states and add up to (k/e) ln 2 to the size of its Seebeck coefficient. Spin–orbit coupling is left out, though it's strong in the open f shell of Eu. So the moments are of spin alone, and wherever f states carry the current these values may be off by far more than their error bars. Any open shell's filling is the one in which the run settled, and wasn't compared with others. No power factor is given. Moments that heat has disordered would scatter the carriers and change their bands, which this calculation leaves out. The holes are so heavy that they may hop, and the Seebeck coefficient of a band then doesn't apply. The bands are taken as rigid, and as they are at 0 K. Whether the crystal can be doped so far, or survives these temperatures, isn't decided here.
